# Infrared spectrum and reflectivity: NaB4SbF16, polymorph S81

The nominal charges in NaB4SbF16 are Na +1, B +3, Sb +3 and F -1.

## The lines

A vibration absorbs infrared light if it moves charge. Its dipole p is the sum over the atoms of the Born charge times the mass-weighted eigenvector over the root of the mass. The modes are from r²SCAN+rVV10 and the Born charges from r²SCAN, both in our DFT code. A line's strength, averaged over directions, is 974.88 |p|² in km/mol of cells, with p in e/√amu. For the strongest, at 1239 cm⁻¹ (Au), that is 974.88 × 2.63299 = 2566.8 km/mol, or 1283.4 for each of the cell's 2 formula units.

| cm⁻¹ | µm | Symmetry | Strength (km/mol per formula unit) | Share of all (%) | Share along x, y, z (%) | Kinetic energy and motion |
| --- | --- | --- | --- | --- | --- | --- |
| 50.9 | 196.4 | Au | 5.67 | 0.1 | 6 16 78 | F 84% |
| 55.5 | 180.2 | Au | 16.6 | 0.2 | 3 2 95 | F 82% |
| 56.4 | 177.3 | Au | 0.453 | 0.0 | 87 6 7 | F 95% |
| 61.0 | 163.8 | Au | 2.87 | 0.0 | 13 1 86 | F 92% |
| 69.7 | 143.5 | Au | 65.5 | 0.6 | 3 2 95 | F 82% |
| 79.2 | 126.3 | Au | 42.5 | 0.4 | 1 10 89 | F 79%, Sb 16% |
| 83.9 | 119.2 | Au | 120 | 1.2 | 3 2 95 | F 79% |
| 85.7 | 116.7 | Au | 28.5 | 0.3 | 4 5 91 | F 87% |
| 92.2 | 108.5 | Au | 10.0 | 0.1 | 0 25 75 | F 91% |
| 95.8 | 104.4 | Au | 8.82 | 0.1 | 13 19 68 | F 81% |
| 97.5 | 102.5 | Au | 30.0 | 0.3 | 5 9 86 | F 87% |
| 104.1 | 96.1 | Au | 99.2 | 1.0 | 67 28 5 | F 79% |
| 112.2 | 89.1 | Au | 69.3 | 0.7 | 90 6 3 | F 67%, Sb 21% |
| 113.2 | 88.4 | Au | 1.53 | 0.0 | 32 34 33 | F 91% |
| 122.8 | 81.4 | Au | 46.1 | 0.5 | 84 6 10 | F 85% |
| 132.0 | 75.8 | Au | 10.5 | 0.1 | 17 76 7 | F 86% |
| 138.0 | 72.5 | Au | 13.9 | 0.1 | 72 16 12 | F 80% |
| 142.6 | 70.1 | Au | 157 | 1.5 | 59 31 11 | F 73% |
| 155.3 | 64.4 | Au | 57.8 | 0.6 | 19 6 76 | F 83% |
| 163.8 | 61.0 | Au | 52.2 | 0.5 | 52 10 38 | Na 57%, F 34% |
| 174.9 | 57.2 | Au | 108 | 1.1 | 51 8 41 | Na 58%, F 38% |
| 179.8 | 55.6 | Au | 19.3 | 0.2 | 10 34 56 | F 68%, Na 23% |
| 192.3 | 52.0 | Au | 16.9 | 0.2 | 89 7 4 | F 82% |
| 203.4 | 49.2 | Au | 123 | 1.2 | 10 28 62 | Na 72%, F 25% |
| 211.9 | 47.2 | Au | 49.0 | 0.5 | 53 26 21 | F 92% |
| 221.3 | 45.2 | Au | 187 | 1.8 | 64 1 34 | F 80% |
| 240.0 | 41.7 | Au | 30.6 | 0.3 | 29 64 7 | F 83% |
| 267.6 | 37.4 | Au | 0.179 | 0.0 | 55 0 45 | F 96% |
| 280.5 | 35.6 | Au | 10.2 | 0.1 | 97 3 0 | F 94% |
| 330.7 | 30.2 | Au | 3.40 | 0.0 | 18 3 79 | F 99% |
| 341.6 | 29.3 | Au | 4.10 | 0.0 | 1 24 75 | F 99% |
| 354.4 | 28.2 | Au | 8.29 | 0.1 | 17 57 26 | F 100% |
| 355.0 | 28.2 | Au | 2.14 | 0.0 | 46 45 10 | F 100% |
| 385.6 | 25.9 | Au | 18.3 | 0.2 | 37 43 20 | F 93% |
| 396.7 | 25.2 | Au | 122 | 1.2 | 38 0 61 | F 94% |
| 447.4 | 22.4 | Au | 219 | 2.1 | 62 0 38 | F 89%; stretches B–F |
| 464.8 | 21.5 | Au | 291 | 2.9 | 69 2 30 | F 82%, B 18% |
| 477.8 | 20.9 | Au | 85.0 | 0.8 | 92 1 8 | F 85% |
| 493.6 | 20.3 | Au | 382 | 3.7 | 58 0 42 | F 73%, B 27% |
| 497.3 | 20.1 | Au | 10.8 | 0.1 | 61 2 37 | F 90% |
| 502.7 | 19.9 | Au | 37.5 | 0.4 | 90 6 4 | F 88% |
| 509.9 | 19.6 | Au | 37.0 | 0.4 | 38 60 2 | F 90% |
| 512.1 | 19.5 | Au | 32.2 | 0.3 | 50 28 22 | F 90% |
| 518.2 | 19.3 | Au | 46.5 | 0.5 | 41 10 50 | F 91% |
| 539.6 | 18.5 | Au | 63.3 | 0.6 | 86 7 8 | F 94% |
| 542.9 | 18.4 | Au | 45.0 | 0.4 | 88 12 0 | F 91% |
| 565.1 | 17.7 | Au | 105 | 1.0 | 62 0 38 | F 78%, B 22% |
| 628.1 | 15.9 | Au | 313 | 3.1 | 65 10 25 | B 51%, F 47% |
| 664.8 | 15.0 | Au | 146 | 1.4 | 35 58 8 | F 85% |
| 725.8 | 13.8 | Au | 517 | 5.1 | 35 26 40 | F 71%, B 28%; stretches B–F |
| 740.9 | 13.5 | Au | 56.0 | 0.5 | 47 0 53 | F 86% |
| 826.9 | 12.1 | Au | 177 | 1.7 | 13 2 85 | F 88% |
| 860.5 | 11.6 | Au | 288 | 2.8 | 7 10 83 | F 73%, B 27%; stretches B–F |
| 888.6 | 11.3 | Au | 864 | 8.5 | 61 2 37 | B 53%, F 46%; stretches B–F |
| 972.4 | 10.3 | Au | 252 | 2.5 | 1 47 52 | B 69%, F 31%; stretches B–F |
| 1057.6 | 9.5 | Au | 279 | 2.7 | 49 11 40 | B 77%, F 23%; stretches B–F |
| 1081.5 | 9.2 | Au | 663 | 6.5 | 9 88 3 | B 78%, F 21%; stretches B–F |
| 1177.4 | 8.5 | Au | 737 | 7.2 | 0 98 2 | B 76%, F 24%; stretches B–F |
| 1186.8 | 8.4 | Au | 281 | 2.7 | 1 8 90 | B 77%, F 23%; stretches B–F |
| 1221.2 | 8.2 | Au | 591 | 5.8 | 95 1 4 | B 77%, F 23%; stretches B–F |
| 1239.0 | 8.1 | Au | 1283 | 12.6 | 1 61 38 | B 77%, F 23%; stretches B–F |
| 1272.2 | 7.9 | Au | 617 | 6.0 | 26 5 69 | B 77%, F 23%; stretches B–F |
| 1321.3 | 7.6 | Au | 252 | 2.5 | 1 30 69 | B 77%, F 23%; stretches B–F |

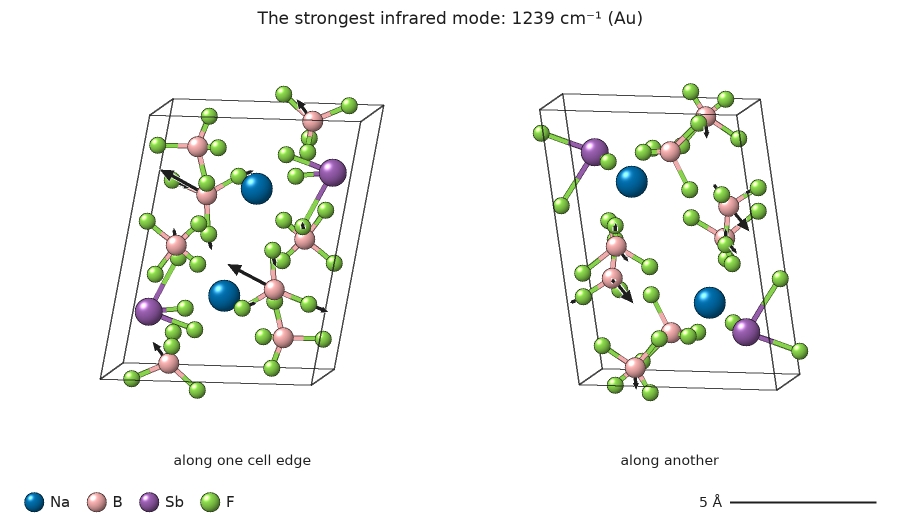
The strongest infrared mode of polymorph S81 of NaB4SbF16, at 1239 cm⁻¹ (Au). Its kinetic energy and motion: B 77%, F 23%; stretches B–F. The arrows give the atoms' displacements, much enlarged and seen along two edges of the cell. Those under 15% of the largest are left out.

## The spectrum

A line's oscillator tensor is S(αβ) = 4π(e²/4πε₀) p(α) p(β)/V, with e²/4πε₀ = 14.400 eV Å and V = 533.65 Å³, times 521.47² to put it in cm⁻². With ε∞, from the permittivity's run, in the last row:

| cm⁻¹ | S xx | yy | zz | yz | xz | xy |
| --- | --- | --- | --- | --- | --- | --- |
| 50.9 | 61 | 173 | 838 | -381 | 226 | -103 |
| 55.5 | 100 | 61 | 2974 | 426 | -544 | -78 |
| 56.4 | 74 | 5 | 6 | 6 | 21 | 20 |
| 61.0 | 72 | 5 | 466 | 47 | -183 | -19 |
| 69.7 | 427 | 249 | 11718 | 1708 | -2238 | -326 |
| 79.2 | 72 | 811 | 7153 | 2408 | 719 | 242 |
| 83.9 | 783 | 350 | 21661 | -2753 | 4119 | -523 |
| 85.7 | 215 | 252 | 4917 | -1114 | -1029 | 233 |
| 92.2 | 1 | 479 | 1422 | -825 | -31 | 18 |
| 95.8 | 223 | 313 | 1132 | -595 | -502 | 264 |
| 97.5 | 270 | 521 | 4887 | -1595 | -1149 | 375 |
| 104.1 | 12620 | 5200 | 944 | 2216 | -3452 | -8101 |
| 112.2 | 11861 | 791 | 459 | -602 | -2333 | 3064 |
| 113.2 | 94 | 100 | 97 | 98 | 95 | 97 |
| 122.8 | 7291 | 555 | 869 | 695 | -2517 | -2012 |
| 132.0 | 333 | 1514 | 145 | 468 | 219 | 710 |
| 138.0 | 1892 | 425 | 305 | 360 | 759 | 897 |
| 142.6 | 17530 | 9077 | 3134 | -5334 | 7412 | -12614 |
| 155.3 | 2076 | 601 | 8254 | -2228 | 4139 | -1117 |
| 163.8 | 5105 | 991 | 3787 | -1937 | -4397 | 2249 |
| 174.9 | 10486 | 1550 | 8444 | -3617 | 9410 | -4031 |
| 179.8 | 356 | 1251 | 2046 | 1600 | 854 | 668 |
| 192.3 | 2834 | 232 | 134 | 177 | -617 | -812 |
| 203.4 | 2279 | 6446 | 14470 | 9658 | -5742 | -3833 |
| 211.9 | 4870 | 2427 | 1972 | 2188 | -3099 | -3438 |
| 221.3 | 22721 | 530 | 12143 | -2537 | 16610 | -3470 |
| 240.0 | 1700 | 3680 | 403 | -1218 | 827 | -2501 |
| 267.6 | 19 | 0 | 15 | 1 | -17 | -1 |
| 280.5 | 1863 | 59 | 2 | -10 | -56 | 331 |
| 330.7 | 116 | 22 | 505 | -106 | 242 | -51 |
| 341.6 | 7 | 183 | 585 | 328 | -64 | -36 |
| 354.4 | 263 | 893 | 412 | -607 | 329 | -485 |
| 355.0 | 184 | 181 | 39 | -84 | 85 | -183 |
| 385.6 | 1263 | 1483 | 707 | 1024 | -945 | -1369 |
| 396.7 | 8827 | 99 | 14189 | -1185 | 11192 | -935 |
| 447.4 | 25607 | 163 | 15624 | -1594 | 20002 | -2041 |
| 464.8 | 37921 | 902 | 16276 | 3833 | 24844 | 5850 |
| 477.8 | 14754 | 109 | 1225 | -365 | 4252 | -1267 |
| 493.6 | 42073 | 135 | 30048 | 2015 | 35555 | 2384 |
| 497.3 | 1250 | 33 | 753 | -159 | -970 | 204 |
| 502.7 | 6365 | 454 | 284 | -359 | 1343 | -1699 |
| 509.9 | 2678 | 4179 | 137 | -757 | -606 | 3345 |
| 512.1 | 3066 | 1689 | 1327 | -1497 | 2017 | -2276 |
| 518.2 | 3560 | 870 | 4359 | -1948 | 3940 | -1760 |
| 539.6 | 10260 | 800 | 913 | 854 | -3061 | -2864 |
| 542.9 | 7511 | 1000 | 0 | 13 | -35 | -2740 |
| 565.1 | 12297 | 11 | 7514 | 282 | 9612 | 360 |
| 628.1 | 38503 | 6200 | 14567 | 9504 | 23683 | 15451 |
| 664.8 | 9633 | 15950 | 2118 | -5813 | -4517 | 12396 |
| 725.8 | 33968 | 25087 | 38754 | 31181 | -36283 | -29192 |
| 740.9 | 4967 | 5 | 5615 | -161 | 5281 | -152 |
| 826.9 | 4320 | 539 | 28618 | -3929 | 11118 | -1526 |
| 860.5 | 3863 | 5372 | 45208 | 15583 | 13216 | 4555 |
| 888.6 | 99221 | 3811 | 60478 | 15182 | -77464 | -19446 |
| 972.4 | 550 | 22358 | 24845 | -23569 | 3696 | -3506 |
| 1057.6 | 25797 | 5934 | 21079 | -11184 | -23319 | 12373 |
| 1081.5 | 11148 | 110123 | 4098 | 21245 | -6759 | -35037 |
| 1177.4 | 332 | 136720 | 2282 | 17664 | 871 | 6740 |
| 1186.8 | 734 | 4352 | 48028 | 14457 | -5938 | -1787 |
| 1221.2 | 106101 | 1191 | 4466 | -2307 | 21768 | -11243 |
| 1239.0 | 2746 | 147105 | 92930 | -116921 | -15976 | 20100 |
| 1272.2 | 30277 | 5698 | 80814 | 21460 | -49465 | -13135 |
| 1321.3 | 483 | 14172 | 33076 | 21651 | 3999 | 2617 |
| ε∞ | 2.010 | 1.927 | 2.042 | -0.008 | 0.000 | -0.044 |

Each line is a damped oscillator, which adds S/(ω₀² − ω² − iγω) to ε∞. A harmonic calculation gives no γ, so for drawing and tabulating the curves it is set to 3 cm⁻¹ plus 2% of ω₀, which is a setting and not a result. The peaks' heights rest on that, and their areas don't. With the complex index N = √ε, the reflectivity at normal incidence is |(N − 1)/(N + 1)|² and the absorption coefficient is 4πω Im N, with ω in cm⁻¹. Where a line is strong enough for its longitudinal frequency to lie well above it compared with the damping, the real part of the permittivity along its polarisation is negative over much of the range between the two, so light of that polarisation is strongly reflected there (a reststrahlen band), with a peak reflectivity that depends on the assumed damping. The permittivity has off-diagonal entries, which mix the polarisations, so these curves from its diagonal are approximate.

| cm⁻¹ | ε xx (real, imaginary) | ε yy (real, imaginary) | ε zz (real, imaginary) | Reflectivity along x, y, z (%) | Mean absorption (cm⁻¹) |
| --- | --- | --- | --- | --- | --- |
| 15 | 8.69, 0.03 | 4.56, 0.01 | 14.80, 0.14 | 24.3 13.1 34.5 | 1.68 |
| 30 | 8.98, 0.08 | 4.71, 0.04 | 16.41, 0.38 | 25.0 13.6 36.5 | 8.58 |
| 45 | 9.66, 0.19 | 5.16, 0.16 | 21.43, 1.58 | 26.3 15.1 41.6 | 44.4 |
| 60 | 10.19, 0.68 | 5.11, 0.26 | 20.91, 6.76 | 27.4 15.0 42.5 | 225 |
| 75 | 11.43, 0.81 | 6.29, 0.89 | 18.75, 14.72 | 29.6 18.8 45.8 | 595 |
| 90 | 14.15, 1.75 | 6.12, 1.56 | -19.18, 14.43 | 33.9 18.9 77.9 | 1958 |
| 105 | 7.79, 23.87 | 0.80, 9.14 | -8.93, 4.23 | 52.6 39.0 77.5 | 3543 |
| 120 | 5.02, 8.51 | 3.35, 1.18 | -0.98, 1.59 | 33.2 10.1 36.5 | 1542 |
| 135 | 8.47, 5.25 | 5.10, 2.82 | 2.76, 1.47 | 28.7 18.7 9.2 | 1071 |
| 150 | -2.70, 4.27 | -0.97, 1.87 | 5.13, 3.30 | 47.2 34.7 19.9 | 2454 |
| 165 | 0.83, 6.08 | 1.30, 1.37 | 0.42, 5.10 | 31.3 6.7 29.6 | 2559 |
| 180 | -2.45, 3.73 | 1.34, 1.72 | -2.05, 4.53 | 46.3 9.0 42.3 | 3304 |
| 195 | 1.38, 2.41 | 3.10, 1.03 | 3.69, 2.22 | 13.4 8.9 14.1 | 1371 |
| 210 | 5.07, 4.54 | 0.59, 2.39 | -1.29, 4.17 | 23.1 16.7 36.8 | 3150 |
| 225 | -6.59, 7.35 | 0.93, 0.56 | -4.71, 4.15 | 61.9 1.9 60.8 | 5174 |
| 240 | -1.43, 1.61 | 1.19, 2.08 | -1.19, 0.69 | 44.8 11.8 59.0 | 3265 |
| 255 | 0.12, 0.36 | 1.06, 0.18 | 0.06, 0.23 | 15.8 0.2 23.6 | 797 |
| 270 | 1.24, 0.30 | 1.50, 0.08 | 0.79, 0.15 | 0.7 1.0 0.5 | 281 |
| 285 | 1.20, 0.50 | 1.71, 0.06 | 1.29, 0.11 | 1.4 1.8 0.5 | 352 |
| 300 | 1.88, 0.15 | 1.87, 0.04 | 1.69, 0.10 | 2.5 2.4 1.7 | 132 |
| 315 | 2.34, 0.12 | 2.00, 0.03 | 2.04, 0.10 | 4.4 3.0 3.1 | 117 |
| 330 | 2.72, 0.16 | 2.13, 0.05 | 2.35, 0.27 | 6.0 3.5 4.6 | 214 |
| 345 | 3.10, 0.16 | 2.23, 0.13 | 2.47, 0.26 | 7.6 4.0 5.1 | 250 |
| 360 | 3.41, 0.23 | 2.06, 0.17 | 2.78, 0.22 | 8.9 3.3 6.3 | 284 |
| 375 | 4.03, 0.33 | 2.27, 0.11 | 3.39, 0.32 | 11.3 4.1 8.9 | 323 |
| 390 | 4.69, 1.18 | 2.04, 0.25 | 4.34, 1.52 | 14.4 3.3 13.9 | 1166 |
| 405 | 3.38, 0.90 | 2.17, 0.06 | 1.60, 1.15 | 9.6 3.7 5.3 | 1171 |
| 420 | 4.74, 0.58 | 2.28, 0.04 | 2.86, 0.43 | 13.9 4.1 6.9 | 480 |
| 435 | 6.60, 1.42 | 2.37, 0.04 | 4.07, 0.83 | 20.0 4.5 11.9 | 898 |
| 450 | 4.65, 5.34 | 2.44, 0.08 | 2.69, 3.05 | 25.1 4.8 15.9 | 3688 |
| 465 | 3.56, 8.05 | 2.47, 0.21 | 2.33, 3.48 | 32.7 5.0 17.9 | 5159 |
| 480 | 1.86, 4.71 | 2.52, 0.11 | 2.68, 1.64 | 23.9 5.2 9.6 | 3579 |
| 495 | -0.26, 7.78 | 2.74, 0.23 | 0.64, 4.93 | 38.7 6.2 28.1 | 7354 |
| 510 | -1.08, 2.79 | 2.51, 0.97 | 0.46, 1.27 | 34.2 6.7 10.5 | 5115 |
| 525 | 0.14, 1.37 | 2.10, 0.28 | 0.70, 0.69 | 15.5 3.5 3.8 | 2768 |
| 540 | 0.82, 2.73 | 2.28, 0.30 | 1.39, 0.42 | 17.4 4.3 1.4 | 2907 |
| 555 | 0.61, 1.24 | 2.27, 0.11 | 1.95, 0.48 | 8.8 4.1 3.3 | 1923 |
| 570 | 0.10, 1.38 | 2.42, 0.07 | 1.39, 0.76 | 16.1 4.7 2.9 | 2706 |
| 585 | 0.98, 0.48 | 2.54, 0.07 | 1.80, 0.24 | 1.3 5.2 2.3 | 843 |
| 600 | 1.83, 0.48 | 2.68, 0.10 | 2.21, 0.22 | 2.9 5.9 3.9 | 706 |
| 615 | 2.92, 1.20 | 2.90, 0.24 | 2.69, 0.49 | 8.8 6.9 6.3 | 1443 |
| 630 | 0.55, 3.86 | 2.62, 0.70 | 1.86, 1.49 | 24.3 6.4 7.5 | 5335 |
| 645 | 0.35, 0.92 | 2.78, 0.36 | 1.85, 0.38 | 9.7 6.5 2.7 | 2189 |
| 660 | 1.22, 1.00 | 3.07, 1.19 | 2.27, 0.34 | 4.3 9.2 4.3 | 2397 |
| 675 | 0.91, 0.59 | 1.86, 0.66 | 2.41, 0.26 | 2.1 3.5 4.8 | 1742 |
| 690 | 1.53, 0.36 | 2.32, 0.28 | 2.80, 0.28 | 1.6 4.4 6.5 | 919 |
| 705 | 2.18, 0.55 | 2.75, 0.38 | 3.37, 0.56 | 4.4 6.4 9.0 | 1336 |
| 720 | 2.70, 2.02 | 3.06, 1.43 | 3.86, 2.27 | 11.3 9.9 14.6 | 4629 |
| 735 | 0.35, 1.61 | 1.25, 0.98 | 1.11, 1.82 | 13.9 4.1 10.3 | 5941 |
| 750 | 0.63, 0.58 | 1.67, 0.27 | 1.40, 0.66 | 3.7 1.9 2.4 | 2223 |
| 765 | 1.13, 0.26 | 1.94, 0.13 | 1.97, 0.32 | 0.5 2.7 3.1 | 898 |
| 780 | 1.47, 0.19 | 2.10, 0.09 | 2.40, 0.27 | 1.1 3.4 4.8 | 630 |
| 795 | 1.76, 0.18 | 2.22, 0.07 | 2.83, 0.34 | 2.1 3.9 6.6 | 637 |
| 810 | 2.05, 0.23 | 2.33, 0.08 | 3.40, 0.67 | 3.3 4.4 9.3 | 969 |
| 825 | 2.26, 0.47 | 2.43, 0.11 | 3.34, 2.04 | 4.5 4.8 12.7 | 2510 |
| 840 | 2.45, 0.42 | 2.52, 0.13 | 2.74, 1.34 | 5.2 5.2 8.7 | 1993 |
| 855 | 2.99, 0.71 | 2.62, 0.31 | 3.42, 2.55 | 7.8 5.7 14.6 | 3401 |
| 870 | 3.66, 1.45 | 2.44, 0.27 | 1.76, 2.28 | 11.8 4.9 12.1 | 4402 |
| 885 | 3.11, 4.90 | 2.53, 0.29 | 1.91, 3.41 | 23.4 5.4 18.0 | 8349 |
| 900 | -1.11, 2.47 | 2.49, 0.18 | -0.29, 1.72 | 34.9 5.1 23.4 | 9237 |
| 915 | -0.19, 0.76 | 2.64, 0.13 | 0.51, 0.62 | 24.0 5.7 5.3 | 4283 |
| 930 | 0.45, 0.36 | 2.80, 0.14 | 1.09, 0.37 | 4.9 6.4 0.8 | 1835 |
| 945 | 0.82, 0.22 | 3.00, 0.23 | 1.53, 0.36 | 0.6 7.3 1.6 | 1304 |
| 960 | 1.08, 0.17 | 3.25, 0.55 | 1.93, 0.66 | 0.2 8.6 3.8 | 1880 |
| 975 | 1.27, 0.15 | 2.62, 1.07 | 1.29, 1.20 | 0.5 7.4 5.6 | 3580 |
| 990 | 1.43, 0.13 | 2.52, 0.42 | 1.20, 0.44 | 0.9 5.5 1.2 | 1590 |
| 1005 | 1.60, 0.13 | 2.84, 0.27 | 1.52, 0.24 | 1.4 6.6 1.3 | 975 |
| 1020 | 1.79, 0.17 | 3.15, 0.29 | 1.78, 0.21 | 2.2 7.9 2.2 | 970 |
| 1035 | 2.02, 0.31 | 3.53, 0.42 | 2.04, 0.30 | 3.3 9.5 3.3 | 1410 |
| 1050 | 2.17, 0.84 | 4.03, 0.82 | 2.21, 0.71 | 5.2 11.8 4.9 | 3156 |
| 1065 | 1.40, 0.94 | 4.52, 1.77 | 1.61, 0.74 | 3.9 15.0 3.2 | 4778 |
| 1080 | 1.35, 0.70 | 3.15, 4.26 | 1.70, 0.43 | 2.5 21.0 2.3 | 6755 |
| 1095 | 1.30, 0.35 | 0.82, 2.05 | 1.83, 0.25 | 1.0 13.2 2.4 | 4951 |
| 1110 | 1.52, 0.19 | 1.60, 0.89 | 2.04, 0.19 | 1.2 3.9 3.2 | 2247 |
| 1125 | 1.70, 0.15 | 2.32, 0.66 | 2.26, 0.20 | 1.8 5.2 4.1 | 1593 |
| 1140 | 1.88, 0.16 | 3.02, 0.78 | 2.50, 0.25 | 2.5 8.0 5.2 | 1710 |
| 1155 | 2.07, 0.19 | 3.85, 1.41 | 2.80, 0.40 | 3.3 12.2 6.6 | 2601 |
| 1170 | 2.30, 0.28 | 4.06, 3.67 | 3.18, 0.84 | 4.4 19.4 8.8 | 5714 |
| 1185 | 2.60, 0.48 | 0.57, 3.75 | 2.81, 1.82 | 5.9 23.7 10.7 | 9617 |
| 1200 | 3.05, 1.01 | 0.88, 1.74 | 2.19, 1.24 | 8.7 10.7 6.8 | 7147 |
| 1215 | 2.87, 2.73 | 2.00, 1.67 | 2.82, 1.24 | 14.6 8.6 8.6 | 8397 |
| 1230 | 0.33, 2.40 | 2.47, 3.38 | 3.12, 2.40 | 18.6 17.4 13.6 | 13331 |
| 1245 | 0.46, 1.05 | -0.76, 3.84 | 1.30, 2.90 | 9.0 32.3 16.6 | 16094 |
| 1260 | 0.92, 0.87 | -0.94, 1.55 | 1.37, 2.23 | 4.1 36.2 12.3 | 12576 |
| 1275 | 0.61, 1.02 | -0.36, 0.84 | 0.30, 2.63 | 7.1 29.2 20.1 | 12936 |
| 1290 | 0.54, 0.47 | 0.08, 0.50 | 0.00, 1.25 | 3.9 16.4 17.5 | 8369 |
| 1305 | 0.77, 0.23 | 0.44, 0.43 | 0.55, 0.88 | 0.8 5.3 6.7 | 5057 |
| 1320 | 0.93, 0.15 | 0.52, 0.55 | 0.53, 1.13 | 0.2 4.7 8.7 | 5639 |
| 1335 | 1.05, 0.10 | 0.48, 0.33 | 0.27, 0.64 | 0.1 4.1 10.0 | 4143 |
| 1350 | 1.14, 0.07 | 0.65, 0.18 | 0.51, 0.31 | 0.1 1.4 3.5 | 2015 |
| 1365 | 1.21, 0.06 | 0.79, 0.12 | 0.72, 0.19 | 0.2 0.5 1.0 | 1171 |
| 1380 | 1.27, 0.05 | 0.90, 0.09 | 0.87, 0.13 | 0.4 0.1 0.2 | 801 |
| 1395 | 1.32, 0.04 | 0.99, 0.07 | 0.99, 0.10 | 0.5 0.0 0.1 | 599 |
| 1410 | 1.36, 0.03 | 1.07, 0.06 | 1.08, 0.08 | 0.6 0.0 0.1 | 473 |
| 1425 | 1.40, 0.03 | 1.13, 0.05 | 1.15, 0.06 | 0.7 0.1 0.1 | 388 |
| 1440 | 1.43, 0.02 | 1.18, 0.04 | 1.22, 0.05 | 0.8 0.2 0.3 | 326 |
| 1455 | 1.46, 0.02 | 1.23, 0.04 | 1.27, 0.04 | 0.9 0.3 0.4 | 280 |
| 1470 | 1.48, 0.02 | 1.27, 0.03 | 1.31, 0.04 | 1.0 0.4 0.5 | 244 |
| 1485 | 1.50, 0.02 | 1.31, 0.03 | 1.36, 0.03 | 1.0 0.4 0.6 | 215 |
| 1500 | 1.52, 0.02 | 1.34, 0.03 | 1.39, 0.03 | 1.1 0.5 0.7 | 192 |
| 1515 | 1.54, 0.01 | 1.37, 0.02 | 1.42, 0.03 | 1.2 0.6 0.8 | 172 |
| 1530 | 1.56, 0.01 | 1.39, 0.02 | 1.45, 0.02 | 1.2 0.7 0.9 | 156 |
| 1545 | 1.58, 0.01 | 1.42, 0.02 | 1.48, 0.02 | 1.3 0.8 0.9 | 142 |

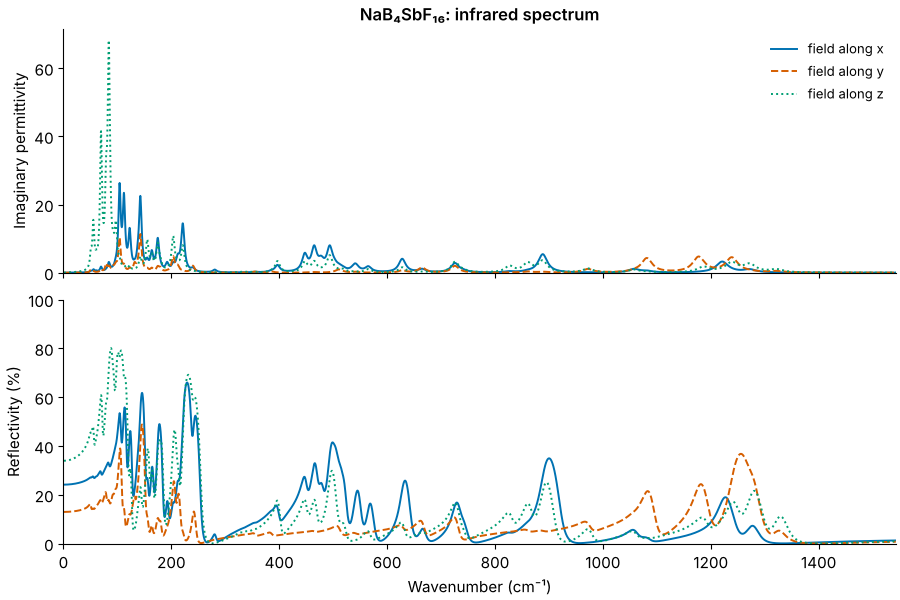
The imaginary permittivity (top) and the reflectivity at normal incidence (bottom) of polymorph S81 of NaB4SbF16, for light polarised along each Cartesian axis. Each line has an assumed width of 3 cm⁻¹ plus 2% of its frequency.

Without damping, the widest bands of negative permittivity are 889–922 cm⁻¹ along x; 1239–1269 cm⁻¹ along y; 1272–1296 cm⁻¹ along z.

## Error bars

The whole strength is 10213 ± 1 km/mol per formula unit. Worked out again, it changes by 0.1 with the field's response from the other k-mesh. With the field's response in HSE06 instead it is 10175 km/mol per formula unit, which the error bar leaves out.

The error bars are numerical, and rounded up. They leave out the functional's own error, which is usually the larger, and all effects of temperature.

## Limits

Widths are assumed. Overtones, combinations, free carriers and the shifts that a powder's grains cause are left out.
